# Local structure and the atoms' vibrations: ZrBClO3, polymorph S1

The nominal charges in ZrBClO3 are Zr +4, B +3, Cl -1 and O -2.

The phonons here are calculated in the learned interatomic potential that was used for the structure search.

Total scattering and X-ray absorption fine structure see distances between atoms, blurred by vibration. Neighbours tend to move together, so the blur is less than their separate motions would give. For two atoms joined by the unit vector d, the mean square relative displacement is σ² = d·U₁·d + d·U₂·d − 2⟨(d·u₁)(d·u₂)⟩, where U is an atom's own mean square displacement and the last term is summed over all the phonons with their phases.

## Polymorph S1

The phonons are the learned potential's, from a supercell of 2736 atoms and a mesh of 10×8×8 wave vectors. Distances are those of its static structure, with no thermal expansion.

### Near contacts

Each row is a set of contacts that symmetry makes equal, in the first shell of its two elements. Two elements are listed if their shortest distance is within 1.25 times the larger of their nearest-neighbour distances. A shell ends at the widest gap in their distances that begins within 1.35 times the shortest. σ² is in Å². The last column is the share of the two atoms' separate motion at 300 K that their moving together removes.

| Pair | Length (Å) | In the primitive cell | σ² at 20 K | σ² at 100 K | σ² at 200 K | σ² at 300 K | σ² at 450 K | σ² at 600 K | Correlation |
| --- | --- | --- | --- | --- | --- | --- | --- | --- | --- |
| B–O | 1.332 | 4 | 0.0019 | 0.0019 | 0.0019 | 0.0020 | 0.0020 | 0.0022 | 84% |
| B–O | 1.379 | 8 | 0.0022 | 0.0022 | 0.0022 | 0.0023 | 0.0024 | 0.0026 | 77% |
| Cl–O | 3.086 | 8 | 0.0053 | 0.0064 | 0.0092 | 0.0126 | 0.0179 | 0.0235 | 39% |
| Cl–O | 3.196 | 4 | 0.0062 | 0.0073 | 0.0107 | 0.0148 | 0.0212 | 0.0278 | 40% |
| Cl–O | 3.224 | 8 | 0.0062 | 0.0074 | 0.0109 | 0.0150 | 0.0215 | 0.0282 | 39% |
| Cl–O | 3.434 | 8 | 0.0068 | 0.0086 | 0.0132 | 0.0185 | 0.0267 | 0.0352 | 32% |
| Cl–O | 3.522 | 8 | 0.0088 | 0.0121 | 0.0198 | 0.0283 | 0.0414 | 0.0547 | 6% |
| Cl–O | 3.845 | 8 | 0.0088 | 0.0128 | 0.0213 | 0.0305 | 0.0448 | 0.0593 | 7% |
| Cl–O | 4.113 | 4 | 0.0090 | 0.0131 | 0.0220 | 0.0317 | 0.0465 | 0.0616 | 7% |
| Cl–O | 4.153 | 8 | 0.0086 | 0.0119 | 0.0193 | 0.0276 | 0.0405 | 0.0535 | 5% |
| Zr–O | 1.937 | 4 | 0.0017 | 0.0017 | 0.0018 | 0.0021 | 0.0025 | 0.0031 | 83% |
| Zr–O | 2.103 | 8 | 0.0022 | 0.0023 | 0.0026 | 0.0032 | 0.0041 | 0.0052 | 58% |
| Zr–O | 2.191 | 8 | 0.0030 | 0.0031 | 0.0037 | 0.0045 | 0.0061 | 0.0077 | 65% |
| Zr–Cl | 2.609 | 4 | 0.0027 | 0.0030 | 0.0041 | 0.0056 | 0.0080 | 0.0105 | 62% |
| Zr–Cl | 2.663 | 4 | 0.0031 | 0.0036 | 0.0052 | 0.0072 | 0.0103 | 0.0136 | 56% |

Where a shell is narrow, a measurement sees its thermal σ² and the static variance of its lengths added together. By kind, and split at any gap of over 0.2 Å, these are:

| Pair | Contacts in the primitive cell | Mean length (Å) | Static variance (Å²) | Thermal σ² at 20 K (Å²) | At 300 K | Range of lengths (Å) | Range of σ² at 300 K |
| --- | --- | --- | --- | --- | --- | --- | --- |
| B–O | 12 | 1.363 | 0.0005 | 0.0021 | 0.0022 | 1.332 to 1.379 | 0.0020 to 0.0023 |
| Cl–O from 3.09 Å | 20 | 3.163 | 0.0041 | 0.0058 | 0.0140 | 3.086 to 3.224 | 0.0126 to 0.0150 |
| Cl–O from 3.43 Å | 16 | 3.478 | 0.0019 | 0.0078 | 0.0234 | 3.434 to 3.522 | 0.0185 to 0.0283 |
| Cl–O from 3.85 Å | 8 | 3.845 | 0.0000 | 0.0088 | 0.0305 | 3.845 to 3.845 | 0.0305 to 0.0305 |
| Cl–O from 4.11 Å | 12 | 4.140 | 0.0004 | 0.0087 | 0.0290 | 4.113 to 4.153 | 0.0276 to 0.0317 |
| Zr–O | 20 | 2.105 | 0.0086 | 0.0024 | 0.0035 | 1.937 to 2.191 | 0.0021 to 0.0045 |
| Zr–Cl | 8 | 2.636 | 0.0007 | 0.0029 | 0.0064 | 2.609 to 2.663 | 0.0056 to 0.0072 |

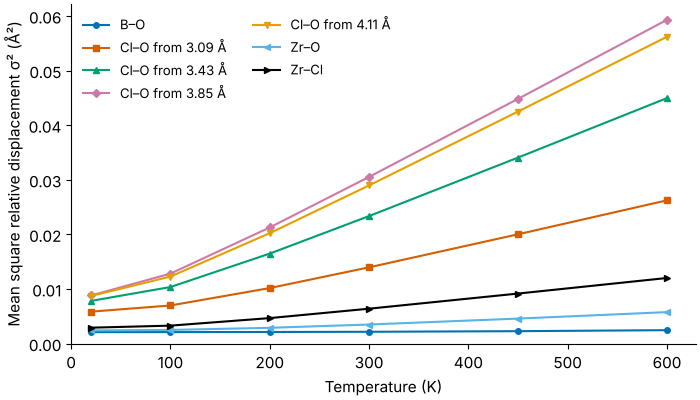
The mean σ² of each kind of near contact in S1. A stiff bond has a small value that rises slowly.

### Pair distribution

Every pair within 13.5 Å adds a Gaussian of variance σ² at its distance. With ρᵢⱼ(r) the pairs of two elements per Å and per atom, each counted from both of its atoms, ρ the atoms per Å³ and w an element's weight, G(r) = Σ wᵢ·wⱼ·ρᵢⱼ(r)/(⟨w⟩²·r) − 4πr·ρ. Here ρ = 1/14.948. For X-rays w is taken as the atomic number, and for neutrons it is the natural element's scattering length in pymatgen's table. At 300 K, in 1/Å²:

| r (Å) | X-rays | neutrons |
| --- | --- | --- |
| 1.20 | −1.00 | −0.98 |
| 1.30 | −0.53 | 0.95 |
| 1.40 | −0.35 | 1.86 |
| 1.50 | −1.23 | −1.16 |
| 1.60 | −1.35 | −1.35 |
| 1.70 | −1.43 | −1.43 |
| 1.80 | −1.49 | −1.50 |
| 1.90 | 0.13 | −0.53 |
| 2.00 | −0.07 | −0.69 |
| 2.10 | 2.93 | 1.15 |
| 2.20 | 1.95 | 1.00 |
| 2.30 | −0.91 | −0.74 |
| 2.40 | −1.17 | −0.08 |
| 2.50 | −0.53 | −0.57 |
| 2.60 | 2.34 | 0.41 |
| 2.70 | 1.10 | −0.19 |
| 2.80 | −1.39 | −1.12 |
| 2.90 | −1.72 | −0.75 |
| 3.00 | −1.54 | −0.30 |
| 3.10 | −1.44 | −0.19 |
| 3.20 | −1.16 | −0.09 |
| 3.30 | −0.93 | −0.05 |
| 3.40 | 0.02 | 0.28 |
| 3.50 | 3.50 | 0.30 |
| 3.60 | −0.35 | −0.25 |
| 3.70 | −1.92 | −0.23 |
| 3.80 | −1.50 | 0.17 |
| 3.90 | −0.09 | 1.98 |
| 4.00 | 0.56 | 2.28 |
| 4.10 | 0.98 | 1.76 |
| 4.20 | 1.07 | 0.92 |
| 4.30 | 0.75 | 0.04 |
| 4.40 | −1.18 | −1.35 |
| 4.50 | −2.35 | −1.77 |
| 4.60 | −2.25 | −1.34 |
| 4.70 | −1.49 | −0.65 |
| 4.80 | 0.53 | 0.30 |
| 4.90 | 3.12 | 1.12 |
| 5.00 | 1.77 | 0.77 |
| 5.10 | −0.55 | −0.33 |
| 5.20 | −0.76 | −0.35 |
| 5.30 | −0.64 | −0.23 |
| 5.40 | 0.85 | −0.94 |
| 5.50 | 3.19 | −0.62 |
| 5.60 | 0.77 | −0.66 |
| 5.70 | 0.70 | −0.98 |
| 5.80 | 0.07 | −0.99 |
| 5.90 | −1.61 | −0.96 |
| 6.00 | −2.18 | −0.94 |
| 6.10 | −2.05 | −0.65 |
| 6.20 | −1.52 | −0.17 |
| 6.30 | −0.14 | 0.63 |
| 6.40 | 0.79 | 1.29 |
| 6.50 | 0.14 | 1.18 |
| 6.60 | 0.58 | 0.93 |
| 6.70 | 1.08 | 0.73 |
| 6.80 | 1.61 | 0.91 |
| 6.90 | 1.32 | 0.91 |
| 7.00 | 1.21 | 0.29 |
| 7.10 | 1.99 | 0.28 |
| 7.20 | 0.57 | 0.42 |
| 7.30 | −0.21 | 0.83 |
| 7.40 | −0.01 | 1.71 |
| 7.50 | −0.12 | 2.15 |
| 7.60 | 0.06 | 1.51 |
| 7.70 | 0.63 | 0.64 |
| 7.80 | −0.48 | −0.85 |
| 7.90 | −0.85 | −2.19 |
| 8.00 | 0.48 | −2.56 |

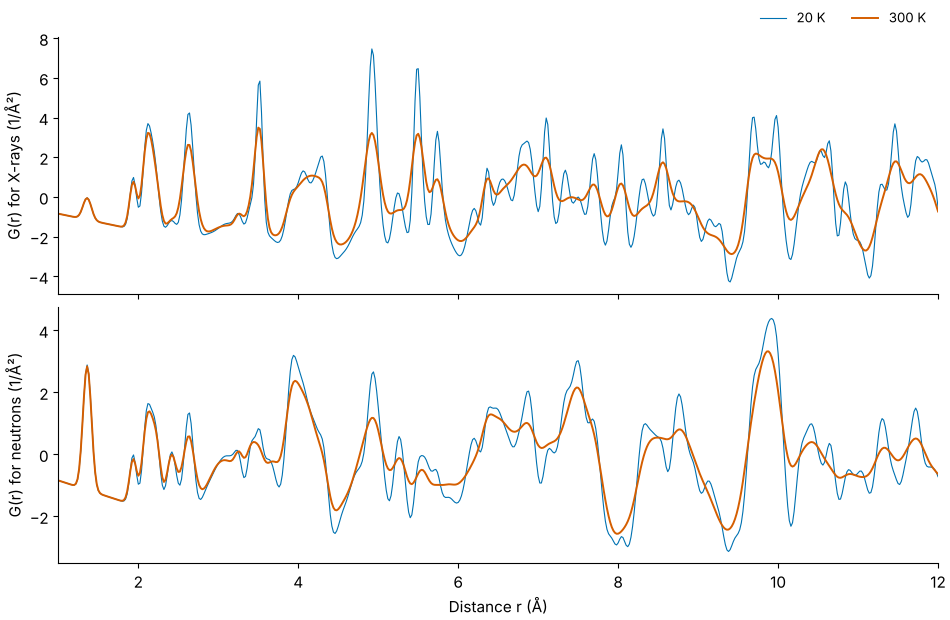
The reduced pair distribution function of S1 at 20 and 300 K, weighted for X-rays and for neutrons. The peaks' widths come from harmonic vibration alone, with no instrument's blur.

### Kinetic energies and isotopes

An atom's kinetic energy K is half of its share of every mode's energy, and its mean force constant is its mass times its mean square angular frequency. K exceeds the classical 3kT/2 by an amount that, when hot, goes as the force constant over the mass, so among one element's sites the stiffest draws the heavy isotopes most. Modes too soft to count elsewhere are given their classical energy here. For a nominal isotope one unit heavier than the element's mean mass m, whether or not it has one, ln β = (K/kT − 3/2)/(m + 1), to first order in the mass. For the first site below at 300 K that is (90.088/25.852 − 1.5)/(10.81 + 1) = 168.06×10⁻³. Between two phases at equilibrium the difference of their 1000 ln β is the vibrational part of the fractionation, per thousand. In the heaviest elements the nucleus's size matters more.

| Element | Atoms | Nearest neighbour (Å) | K at 20 K (meV) | K at 300 K | K at 600 K | Force constant (N/m) | 1000 ln β at 300 K | At 600 K |
| --- | --- | --- | --- | --- | --- | --- | --- | --- |
| B | 4 | 1.332 | 84.578 | 90.088 | 110.439 | 641 | 168.06 | 53.85 |
| O | 8 | 1.379 | 48.547 | 61.148 | 90.798 | 364 | 50.90 | 15.07 |
| O | 4 | 1.332 | 45.780 | 60.928 | 91.180 | 384 | 50.40 | 15.50 |
| Cl | 4 | 2.609 | 15.009 | 41.093 | 78.738 | 67 | 2.46 | 0.63 |
| Zr | 4 | 1.937 | 21.828 | 43.865 | 80.247 | 399 | 2.13 | 0.56 |

## Limits

The motion is harmonic, so the peaks are symmetric. These values have no error bar of their own. With the force constants interpolated between the supercell's own wave vectors, S1 has imaginary modes down to 0.15i THz, which are left out of any sum that meets them. At q = (−2/29, 1/29, 2/29) in the conventional cell's reciprocal axes, interpolation gives 0.15i THz, and a supercell that holds that wave vector gives 0.27 THz. So that mode is an artefact of the interpolation. No separate long-range electric term is added to the phonons, so the splitting of longitudinal from transverse optical modes is missing at Γ and rough near it. A shell ends at the widest gap in its distances that begins within 1.35 times the shortest. For loose contacts a small change of structure can move that end far, so their counts and means can't be compared between polymorphs. The Cl–O contacts stop at 4.153 Å, and the next is at 4.545 Å. Neutrons are strongly absorbed by natural B, and that absorption is left out.
